# The orderings of AlAg10B5Se6S8 on framework F3

The nominal charges in AlAg10B5Se6S8 are Al +3, Ag +1, B +3, Se -2 and S -2. This lists ways in which its elements can be arranged on one framework, each relaxed, atoms and cell together. These energies come from a learned interatomic potential, not from DFT, and are for static structures at zero pressure.

Framework F3 was taken from state S26. In its cell of 60 atoms, B and Al share sites and S and Se share sites, which gives 2007835830 arrangements. With the shared sites taken as alike it has space group P1, and 2 symmetry operations map the cell on itself. 1372 distinct ones were relaxed. A lattice cluster expansion proposed most of them, by importance sampling, but every energy is the potential's own. In 47 the atoms left the framework as they relaxed.

The mean cell, in Å and degrees: a 9.609, b 10.974, c 12.235, α 111.2, β 101.3, γ 77.3
Its other atoms, in fractional coordinates:
Ag 0.295 0.653 0.212
Ag 0.287 0.371 0.069
Ag 0.573 0.162 0.870
Ag 0.172 0.887 0.382
Ag 0.477 0.172 0.581
Ag 0.408 0.539 0.496
Ag 0.072 0.802 0.543
Ag 0.205 0.501 0.633
Ag 0.284 0.073 0.091
Ag 0.428 0.245 0.312
Ag 0.798 0.653 0.715
Ag 0.782 0.369 0.572
Ag 0.079 0.162 0.366
Ag 0.671 0.896 0.880
Ag 0.979 0.175 0.087
Ag 0.903 0.539 0.992
Ag 0.576 0.805 0.041
Ag 0.710 0.500 0.137
Ag 0.782 0.081 0.592
Ag 0.927 0.249 0.813
The shared sites:
1 0.617 0.036 0.323
2 0.186 0.629 0.373
3 0.179 0.969 0.198
4 0.206 0.350 0.408
5 0.503 0.090 0.030
6 0.792 0.174 0.225
7 0.383 0.487 0.882
8 0.084 0.471 0.321
9 0.036 0.863 0.089
10 0.268 0.653 0.933
11 0.052 0.391 0.142
12 0.510 0.398 0.218
13 0.025 0.727 0.693
14 0.795 0.797 0.397
15 0.888 0.846 0.178
16 0.116 0.665 0.022
17 0.443 0.931 0.452
18 0.764 0.007 0.226
19 0.596 0.220 0.157
20 0.089 0.867 0.844
21 0.114 0.042 0.829
22 0.680 0.631 0.872
23 0.685 0.976 0.699
24 0.704 0.350 0.911
25 0.007 0.084 0.526
26 0.295 0.175 0.720
27 0.891 0.485 0.378
28 0.578 0.473 0.822
29 0.543 0.860 0.585
30 0.771 0.649 0.425
31 0.544 0.390 0.640
32 0.009 0.396 0.711
33 0.528 0.721 0.189
34 0.294 0.801 0.901
35 0.396 0.837 0.679
36 0.628 0.658 0.517
37 0.942 0.935 0.959
38 0.259 0.003 0.718
39 0.100 0.220 0.651
40 0.592 0.862 0.338

Each line gives the elements on the shared sites in that order, the space group before relaxing if it isn't P1, the number of arrangements that symmetry makes the same as this one, the relaxed volume in Å³/atom, and the energy in meV per atom above the lowest state of AlAg10B5Se6S8 that the search found. These are the 100 lowest of the 1372, in no order.

S Se Se S Se S Se Al B B Se S Se S S S S B B B S Se Se Se Se S S Al B B Se S Se S S S S B B B, ×2, 19.33, +6.1
S Se Se Se S S S Al B B Se Se Se S S S S B B B S Se S Se Se S S Al B B Se S Se S S S Se B B B, ×2, 19.41, +6.3
S Se Se Se Se S Se Al B B Se S Se S S S S B B B S Se Se S Se S S Al B B Se S Se S S S S B B B, ×2, 19.36, +5.8
Se Se Se Se Se S S Al B B Se S S S S S S B B B S Se Se Se Se S S Al B B Se S Se S S S S B B B, ×2, 19.40, +6.4
S Se S Se Se S S Al B B Se S Se S S S S B B B S Se Se Se S S Se Al B B Se Se Se S S S S B B B, ×2, 19.40, +4.8
S Se Se Se Se S S Al B B Se S Se S S S S B B B S Se S Se Se S Se Al B B Se Se S S S S S B B B, ×2, 19.40, +5.1
S Se S Se Se S S Al B B Se Se S S S S S B B B S Se Se Se Se S Se Al B B Se Se S S S S S B B B, ×2, 19.38, +6.9
S Se Se Se Se S S Al B B Se S Se S S S Se B B B S Se S Se Se S S Al B B Se Se S S S S S B B B, ×2, 19.50, +6.2
S Se S Se Se S S Al B B Se S Se S S S S B B B S Se Se Se Se S S Al B B Se S Se S S Se S B B B, ×2, 19.43, +7.0
S Se Se Se Se S S Al B B Se S Se S S S S B B B S S S Se Se S Se Al B B Se Se Se S S S S B B B, ×2, 19.40, +6.2
S Se S Se Se S Se Al B B Se S S S S S S B B B S Se Se Se Se S S Al B B Se Se Se S S S S B B B, ×2, 19.38, +5.4
S Se Se Se Se S S Al B B Se S Se S S S S B B B S Se Se Se S S S Al B B Se Se Se S S S S B B B, ×2, 19.30, +2.9
S Se Se Se Se S S Al B B Se Se S S S S S B B B S Se Se Se Se S S Al B B Se Se S S S S S B B B, ×1, 19.33, +3.1
S Se S Se Se S S Al B B Se Se Se S S S S B B B S Se S Se Se S S Al B B Se S Se S S S Se B B B, ×2, 19.61, +5.9
S Se Se Se S S S Al B B Se Se Se S S S S B B B S Se S Se Se S Se Al B B Se S Se S S S S B B B, ×2, 19.39, +4.7
S Se Se Se S S S Al B B Se S Se S S S S B B B S Se Se Se Se S S Al B B Se Se Se S S S S B B B, ×2, 19.31, +3.0
S Se Se Se Se S S Al B B Se S Se S S S S B B B S Se S Se Se S S Al B B Se Se S S S S Se B B B, ×2, 19.50, +6.3
S Se S Se Se S S Al B B Se S Se S S S S B B B S Se Se Se S S S Al B B Se Se Se S S S Se B B B, ×2, 19.42, +6.2
S Se Se Se Se S S Al B B Se Se Se S S S S B B B S Se Se Se Se S S Al B B S S Se S S S S B B B, ×2, 19.46, +5.4
S Se Se Se Se S S Al B B Se S Se S S S S B B B Se Se S Se Se S S Al B B Se S Se S S S S B B B, ×2, 19.46, +5.9
S Se Se Se Se S Se Al B B Se S Se S S S S B B B S Se Se Se S S S Al B B Se S Se S S S S B B B, ×2, 19.34, +4.3
S Se Se S Se S S Al B B Se Se Se S S S S B B B S Se S Se Se S Se Al B B Se S Se S S S S B B B, ×2, 19.41, +6.5
S Se S Se S S S Al B B Se S Se S S S S B B B S Se Se Se Se S Se Al B B Se Se Se S S S S B B B, ×2, 19.41, +5.4
S Se S Se Se S S Al B B Se Se Se S S S S B B B S Se S Se Se S Se Al B B Se S Se S S S S B B B, ×2, 19.50, +4.6
S Se S Se Se S S Al B B Se Se Se S S S S B B B S Se Se Se Se S S Al B B Se S S S S S Se B B B, ×2, 19.49, +6.3
S Se S Se Se S S Al B B Se S Se S S S S B B B S Se Se Se Se S S Al B B Se Se Se S S S S B B B, ×2, 19.41, +2.5
S Se Se Se Se S S Al B B Se Se Se S S S S B B B S Se Se S Se S S Al B B Se S Se S S S S B B B, ×2, 19.34, +3.6
S Se Se S Se S S Al B B Se Se Se S S S S B B B S Se Se Se Se S S Al B B Se S Se S S S S B B B, ×2, 19.34, +3.6
S Se Se Se Se S Se Al B B Se S Se S S S S B B B S Se Se Se Se S S Al B B Se S S S S S S B B B, ×2, 19.36, +4.6
S Se S Se Se S S Al B B Se S Se S S S S B B B S Se S Se Se S Se Al B B Se Se Se S S S S B B B, ×2, 19.53, +4.5
S Se S Se Se S S Al B B Se S Se S S S S B B B Se Se Se Se Se S S Al B B Se S Se S S S S B B B, ×2, 19.42, +6.5
S Se Se S Se S S Al B B Se Se S S S S S B B B S Se Se Se Se S S Al B B Se Se Se S S S S B B B, ×2, 19.31, +4.4
S Se S Se Se S S Al B B Se S Se S S S S B B B S S Se Se Se S S Al B B Se Se Se S S S Se B B B, ×2, 19.46, +6.9
S Se Se Se S S S Al B B Se S Se S S S S B B B S Se Se Se Se S S Al B B Se Se S S S S Se B B B, ×2, 19.35, +6.6
S Se Se Se Se S Se Al B B Se S Se S S S S B B B S S Se Se Se S S Al B B Se S Se S S S S B B B, ×2, 19.31, +6.1
S Se Se Se Se S S Al B B Se Se S S S S S B B B S Se Se S Se S S Al B B Se Se Se S S S S B B B, ×2, 19.31, +4.2
S Se S Se Se S Se Al B B Se Se Se S S S S B B B S Se S Se Se S S Al B B Se Se S S S S S B B B, ×2, 19.51, +6.4
S Se Se Se Se S S Al B B Se S Se S S S S B B B S Se S Se Se S S Al B B Se Se Se S S S S B B B, ×2, 19.43, +2.5
S Se Se Se Se S S Al B B Se Se Se S S S S B B B S Se S Se Se S S Al B B Se S S S S S Se B B B, ×2, 19.45, +6.3
S Se S Se Se S S Al B B Se Se S S S S S B B B S Se Se Se Se S S Al B B Se Se Se S S S S B B B, ×2, 19.44, +3.4
S Se Se Se S S S Al B B Se Se Se S S S S B B B S Se Se Se S S Se Al B B Se S Se S S S S B B B, ×2, 19.30, +5.7
S Se Se Se Se S S Al B B Se S Se S S S S B B B S S Se Se Se S S Al B B Se Se Se S S S S B B B, ×2, 19.32, +3.9
S Se S Se Se S S Al B B Se S Se S S S S B B B S Se S Se Se S S Al B B Se Se Se S S S Se B B B, ×2, 19.60, +5.9
S Se Se Se Se S S Al B B Se S Se S S S S B B B S Se Se Se S S S Al B B Se Se S S S S Se B B B, ×2, 19.37, +6.6
S Se Se Se Se S S Al B B Se S Se S S S S B B B S Se S Se S S Se Al B B Se Se Se S S S S B B B, ×2, 19.43, +5.6
S Se Se Se Se S Se Al B B Se S Se S S S S B B B S Se S Se Se S S Al B B Se S Se S S S S B B B, ×2, 19.43, +3.7
S Se Se Se Se S S Al B B Se S Se S S S Se B B B S Se S Se S S S Al B B Se Se Se S S S S B B B, ×2, 19.45, +6.9
S S Se Se S S S Al B B Se Se Se S S S S B B B S Se S Se Se S Se Al B B Se Se Se S S S S B B B, ×2, 19.41, +6.8
S Se Se Se Se S S Al B B Se Se S S S S S B B B S Se Se Se S S S Al B B Se Se Se S S S S B B B, ×2, 19.32, +3.4
S Se Se Se Se S S Al B B Se S Se S S S S B B B S Se Se Se Se S S Al B B Se Se S S S S S B B B, ×2, 19.36, +2.5
S Se Se Se Se S S Al B B Se S Se S S S Se B B B S Se Se Se S S S Al B B Se S Se S S S S B B B, ×2, 19.35, +6.1
S S Se Se Se S S Al B B Se S Se S S S S B B B S Se S Se Se S Se Al B B Se Se Se S S S S B B B, ×2, 19.48, +5.9
S Se S Se Se S S Al B B Se S Se S S S S B B B S Se Se Se Se S S Al B B Se S Se S S S Se B B B, ×2, 19.49, +5.2
S Se S Se Se S S Al B B Se Se Se S S S S B B B S Se Se Se Se S S Al B B Se Se S S S S S B B B, ×2, 19.47, +3.6
S Se Se Se Se S S Al B B Se Se S S S S S B B B S Se S Se Se S S Al B B Se S Se S S S Se B B B, ×2, 19.46, +6.4
S Se Se Se Se S S Al B B Se Se Se S S S S B B B S Se S Se S S S Al B B Se Se Se S S S S B B B, ×2, 19.48, +3.6
S Se Se Se S S S Al B B Se Se Se S S S S B B B S S Se Se Se S S Al B B Se Se Se S S S S B B B, ×2, 19.29, +5.2
S Se Se Se Se S S Al B B Se S Se S S S S B B B S Se Se Se S S Se Al B B Se S Se S S S S B B B, ×2, 19.34, +4.6
S Se Se Se Se S Se Al B B Se Se Se S S S S B B B S S Se Se S S S Al B B Se S Se S S S S B B B, ×2, 19.29, +6.8
S Se Se Se Se S S Al B B Se S S S S S Se B B B S Se Se Se S S S Al B B Se Se Se S S S S B B B, ×2, 19.34, +6.8
S Se Se S Se S S Al B B Se S Se S S S S B B B S Se Se Se Se S S Al B B Se S Se S S S Se B B B, ×2, 19.42, +6.9
Se Se Se Se S S S Al B B Se S Se S S S S B B B S Se Se Se Se S S Al B B Se S Se S S S S B B B, ×2, 19.34, +6.5
S Se S Se Se S S Al B B Se Se Se S S S S B B B S Se Se Se S S Se Al B B Se Se S S S S S B B B, ×2, 19.35, +6.6
Se Se Se Se Se S S Al B B Se S Se S S S S B B B S Se Se Se S S S Al B B Se S Se S S S S B B B, ×2, 19.34, +6.4
S Se Se S Se S S Al B B Se S Se S S S Se B B B S Se Se Se Se S S Al B B Se S Se S S S S B B B, ×2, 19.42, +7.0
S Se Se Se Se S S Al B B Se S Se S S S S B B B S Se Se Se Se S S Al B B Se S Se S S S S B B B, ×1, 19.33, +2.1
S Se Se Se Se S S Al B B Se Se Se S S S S B B B S S Se Se S S S Al B B Se Se Se S S S S B B B, ×2, 19.29, +5.0
S Se Se Se Se S S Al B B Se S S S S S S B B B S Se Se S Se S Se Al B B Se Se Se S S S S B B B, ×2, 19.32, +6.9
S Se S Se Se S S Al B B Se S Se S S S Se B B B S Se Se Se Se S S Al B B Se S Se S S S S B B B, ×2, 19.46, +5.1
S Se Se Se S S S Al B B Se Se Se S S S S B B B S Se S Se Se S S Al B B Se Se Se S S S S B B B, ×2, 19.40, +3.3
S Se Se Se S S S Al B B Se S Se S S S S B B B Se Se S Se Se S S Al B B Se Se Se S S S S B B B, ×2, 19.44, +6.7
S Se Se S Se S S Al B B Se S S S S S S B B B S Se Se Se Se S Se Al B B Se Se Se S S S S B B B, ×2, 19.32, +6.4
S Se Se Se Se S S Al B B Se Se Se S S S S B B B S Se Se Se S S S Al B B Se Se S S S S S B B B, ×2, 19.31, +3.5
S Se S Se Se S S Al B B Se Se Se S S S S B B B S Se S Se Se S S Al B B Se Se Se S S S S B B B, ×1, 19.57, +3.5
S Se Se Se Se S S Al B B Se S Se S S S S B B B S Se Se Se S S S Al B B Se S Se S S S Se B B B, ×2, 19.35, +5.9
S Se Se Se Se S S Al B B Se S S S S S S B B B S Se Se Se Se S S Al B B Se Se Se S S S S B B B, ×2, 19.36, +2.5
S Se Se Se Se S S Al B B Se Se Se S S S S B B B S Se S S Se S S Al B B Se Se Se S S S S B B B, ×2, 19.45, +4.3
S Se S Se S S S Al B B Se Se Se S S S S B B B S Se S Se Se S Se Al B B Se Se Se S S S S B B B, ×2, 19.50, +6.0
S Se Se S Se S S Al B B Se Se Se S S S S B B B S Se S Se Se S S Al B B Se Se Se S S S S B B B, ×2, 19.47, +4.0
S Se Se Se Se S Se Al B B Se Se Se S S S S B B B S Se S Se Se S S Al B B Se S S S S S S B B B, ×2, 19.42, +5.1
S Se Se S S S S Al B B Se Se Se S S S S B B B S Se Se Se Se S S Al B B Se Se Se S S S S B B B, ×2, 19.31, +4.5
Se Se Se Se Se S S Al B B Se S Se S S S S B B B S Se Se Se Se S S Al B B Se S S S S S S B B B, ×2, 19.37, +6.2
S Se Se Se S S Se Al B B Se S Se S S S S B B B S Se Se Se Se S S Al B B Se Se S S S S S B B B, ×2, 19.31, +6.0
S Se Se Se Se S S Al B B Se S Se S S S S B B B S Se Se Se Se S S Al B B Se S S S S S Se B B B, ×2, 19.41, +5.9
S Se Se Se Se S S Al B B Se Se S S S S S B B B S Se Se Se S S S Al B B Se S Se S S S Se B B B, ×2, 19.36, +6.4
S Se Se Se Se S S Al B B Se S Se S S S S B B B S Se S Se Se S Se Al B B Se S Se S S S S B B B, ×2, 19.43, +3.8
S Se S Se Se S Se Al B B Se S Se S S S S B B B S Se Se Se Se S S Al B B Se Se S S S S S B B B, ×2, 19.40, +5.6
S Se Se Se Se S Se Al B B Se S Se S S S S B B B S Se S Se S S S Al B B Se Se Se S S S S B B B, ×2, 19.41, +5.4
S S Se Se Se S S Al B B Se Se Se S S S S B B B S Se S Se Se S S Al B B Se S Se S S S Se B B B, ×2, 19.46, +7.0
S Se S Se Se S S Al B B Se Se Se S S S S B B B S Se S Se Se S Se Al B B Se Se S S S S S B B B, ×2, 19.47, +6.4
S Se Se Se S S S Al B B Se Se Se S S S Se B B B S Se S Se Se S S Al B B Se Se S S S S S B B B, ×2, 19.44, +7.0
S Se S Se Se S Se Al B B Se Se Se S S S S B B B S Se Se S Se S S Al B B Se S Se S S S S B B B, ×2, 19.47, +5.9
S Se Se Se Se S S Al B B Se Se Se S S S S B B B S S S Se Se S S Al B B Se Se Se S S S S B B B, ×2, 19.44, +4.4
S Se Se Se S S S Al B B Se Se Se S S S S B B B S Se Se Se S S S Al B B Se Se Se S S S S B B B, ×1, 19.27, +3.9
S Se Se Se S S Se Al B B Se S Se S S S S B B B S Se S Se Se S S Al B B Se Se Se S S S S B B B, ×2, 19.40, +4.9
S Se Se Se Se S S Al B B Se S Se S S S S B B B S Se Se Se Se S Se Al B B Se S S S S S S B B B, ×2, 19.32, +4.8
S Se Se Se Se S S Al B B S Se Se S S S S B B B S Se Se Se Se S S Al B B Se S Se S S S S B B B, ×2, 19.54, +5.7
S Se S Se S S S Al B B Se Se Se S S S S B B B S Se Se Se S S Se Al B B Se Se Se S S S S B B B, ×2, 19.38, +6.6
S S Se Se Se S S Al B B Se S Se S S S S B B B S Se Se Se Se S S Al B B Se Se Se S S S S B B B, ×2, 19.34, +4.0
S Se Se S Se S S Al B B Se Se Se S S S S B B B S Se Se Se S S S Al B B Se Se Se S S S S B B B, ×2, 19.32, +4.7

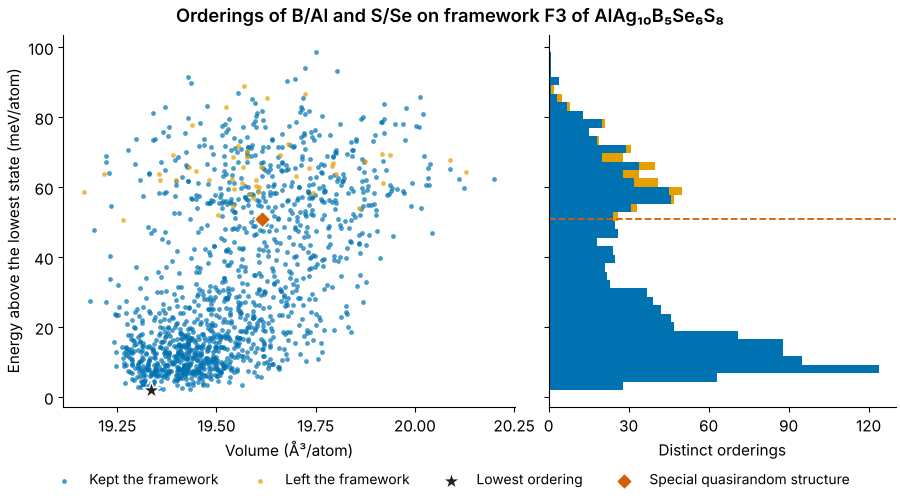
A sample of 1,372 orderings of B/Al and S/Se in the 60-atom cell of framework F3, weighted towards low energies, lies from +2.1 to +98.8 meV/atom once relaxed. The special quasirandom structure lies at +51.1. In 47 the atoms left the framework.
